# The electronic structure of K3RbV8Ag3AuO24, state by state (part 1 of 2)

The nominal charges in K3RbV8Ag3AuO24 are K +1, Rb +1, V +5, Ag +1, Au +1 and O -2. A search with a learned interatomic potential found its low states, of which a few were chosen to stand for the rest. The states were relaxed in DFT (VASP 6.6.1, r²SCAN+rVV10, PAW, a cutoff of 600 eV, no spin-orbit coupling and no U), keeping their symmetry. They were picked by the potential's energies, as the lowest states of the close polymorphs and of some unlike ones, with samples of the orderings, so some low states are left out. The relaxations used a coarser k-mesh than the final energies and bands. A structure is given by its space group, its conventional cell in Å and degrees, and one atom of each site, with its Wyckoff position and fractional coordinates. Wave vectors and meshes refer to the primitive cell that was calculated, which isn't always the one printed. An atom's neighbours are those within 1.2 times the distance of its nearest, with each distance scaled by the two atoms' covalent radii, and any within the sum of those radii.

F1-1, one ordering of polymorph F1, has 40 atoms in the cell that was calculated.
Its relaxation, from the learned potential's structure, with the volume in Å³/atom, the pressure in GPa, the largest force in eV/Å and the energy in meV/atom above the last step's:
15.182 -1.28 0.266 +2.27
14.880 -0.63 0.253 +1.39
14.721 +0.22 0.175 +1.50
14.803 +0.41 0.122 +0.54
14.897 -0.16 0.153 +0.43
14.841 -0.01 0.069 +0.04
14.853 -0.06 0.053 +0.07
14.846 -0.02 0.018 0.00
Relaxed:
C2; a 10.691, b 9.851, c 11.504, α 90.0, β 101.4, γ 90.0
K 4c 0.000 0.305 0.733
K 2b 0.000 0.698 0.500
Rb 2a 0.000 0.686 0.000
V 4c 0.203 0.586 0.765
V 4c 0.777 0.405 0.983
V 4c 0.778 0.584 0.734
V 4c 0.788 0.413 0.484
Ag 4c 0.985 0.910 0.761
Ag 2b 0.000 0.089 0.500
Au 2a 0.000 0.222 0.000
O 4c 0.145 0.489 0.632
O 4c 0.847 0.493 0.116
O 4c 0.836 0.480 0.862
O 4c 0.359 0.598 0.781
O 4c 0.624 0.422 0.957
O 4c 0.620 0.578 0.702
O 4c 0.827 0.741 0.765
O 4c 0.189 0.235 0.998
O 4c 0.133 0.735 0.744
O 4c 0.843 0.514 0.615
O 4c 0.156 0.259 0.488
O 4c 0.631 0.413 0.451
K has 7 or 8 O at 2.64–3.05 Å; Rb has 8 O at 2.77–3.01 Å; V has 4 O at 1.62–1.82 Å; Ag has 6 O at 2.33–2.51 Å; Au has 2 O at 2.02 Å.
By those neighbours, the K polyhedra share edges with one another and form isolated groups; no two Rb share an anion; the V polyhedra share corners with one another and form chains; the Ag polyhedra share edges with one another and form isolated groups; no two Au share an anion. All the bonds between cations and anions together form a three-dimensional network.

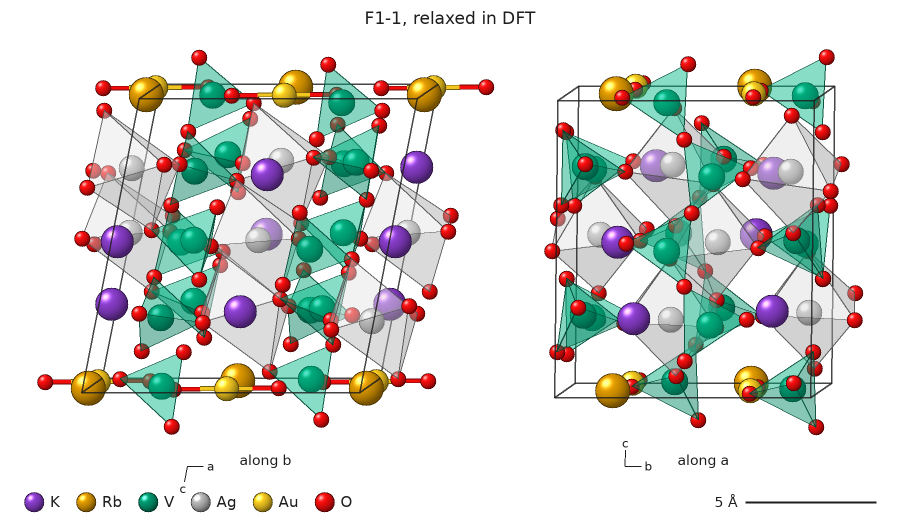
F1-1, relaxed in DFT, seen along b (left) and along a (right), with its conventional cell outlined. Polyhedra are drawn round V and Ag, and the bonds of K and Rb are left out.

Volume 14.85 Å³/atom. Energy 0.0 meV/atom above DFT's lowest, where the learned potential had 0.0 above its own lowest of these.
On the final k-mesh, 3×3×2, the largest force is 0.018 eV/Å.
The gap is 2.00 eV, and direct to within 0.005 eV.
The valence top lies at k = (0.000, 0.000, 0.500) in the calculated cell's axes, and is 63% Ag d, 26% O p and 8% V d. Its inverse masses along x, y and z are 0.28, 0.19 and 0.02 per electron mass.
The conduction bottom lies at k = (0.000, 0.000, 0.000) in the calculated cell's axes, and is 81% V d and 12% O p. Its inverse masses along x, y and z are 0.06, 0.00 and 0.24 per electron mass.
The relaxation and the bands in r²SCAN+rVV10 took 94.37 CPU core-hours.
In our DFT code, on that code's own k-mesh, r²SCAN without rVV10 gives a gap of 2.01 eV and the hybrid with 23.8% exact exchange 3.99 eV. That share is 1/ε∞, with ε∞ = 4.21 from r²SCAN's linear response for this state. Adding the shift gives 3.98 eV.
The bands nearest the valence top, in eV from it:
Γ: -0.85 -0.75 -0.46 -0.43 -0.31 -0.12 -0.01 0.00 2.00 2.17 2.23 2.28 2.31 2.42 2.46 2.57
C: -1.00 -0.95 -0.49 -0.47 -0.28 -0.27 -0.19 -0.16 2.06 2.08 2.18 2.19 2.34 2.38 2.47 2.61
C_2: -1.00 -0.95 -0.49 -0.47 -0.28 -0.27 -0.19 -0.16 2.06 2.08 2.18 2.19 2.34 2.38 2.47 2.61
Y_2: -1.00 -0.95 -0.50 -0.47 -0.28 -0.27 -0.19 -0.16 2.06 2.08 2.18 2.18 2.34 2.38 2.47 2.61
M_2: -1.00 -0.95 -0.51 -0.46 -0.28 -0.26 -0.19 -0.17 2.01 2.05 2.16 2.21 2.40 2.43 2.58 2.66
D: -1.01 -0.94 -0.50 -0.45 -0.28 -0.26 -0.18 -0.16 2.02 2.05 2.16 2.21 2.41 2.44 2.58 2.65
D_2: -1.01 -0.94 -0.50 -0.45 -0.28 -0.26 -0.18 -0.16 2.02 2.05 2.16 2.21 2.41 2.44 2.58 2.65
A: -0.89 -0.74 -0.45 -0.42 -0.31 -0.11 -0.01 0.00 2.06 2.10 2.21 2.25 2.42 2.49 2.58 2.67
L_2: -0.96 -0.84 -0.49 -0.43 -0.29 -0.21 -0.15 -0.05 2.04 2.10 2.16 2.22 2.47 2.52 2.57 2.60
V_2: -0.94 -0.85 -0.49 -0.44 -0.28 -0.21 -0.15 -0.05 2.04 2.14 2.22 2.25 2.31 2.37 2.53 2.60
0.2 of the way from Γ to C: -0.88 -0.78 -0.46 -0.43 -0.31 -0.13 -0.02 -0.02 2.00 2.18 2.23 2.27 2.31 2.40 2.47 2.58
0.4 of the way from Γ to C: -0.95 -0.83 -0.46 -0.45 -0.29 -0.17 -0.06 -0.04 2.01 2.21 2.21 2.26 2.31 2.37 2.49 2.58
0.6 of the way from Γ to C: -0.98 -0.89 -0.47 -0.46 -0.28 -0.21 -0.11 -0.09 2.04 2.15 2.21 2.23 2.31 2.36 2.50 2.60
0.8 of the way from Γ to C: -1.00 -0.93 -0.49 -0.47 -0.28 -0.25 -0.14 -0.14 2.06 2.10 2.19 2.19 2.33 2.37 2.48 2.61
0.2 of the way from C_2 to Y_2: -1.00 -0.95 -0.50 -0.47 -0.28 -0.27 -0.19 -0.16 2.06 2.08 2.18 2.19 2.34 2.38 2.47 2.61
0.4 of the way from C_2 to Y_2: -1.00 -0.95 -0.50 -0.47 -0.28 -0.27 -0.19 -0.16 2.06 2.08 2.18 2.19 2.34 2.38 2.47 2.61
0.6 of the way from C_2 to Y_2: -1.00 -0.95 -0.50 -0.47 -0.28 -0.27 -0.19 -0.16 2.06 2.08 2.18 2.18 2.34 2.38 2.47 2.61
0.8 of the way from C_2 to Y_2: -1.00 -0.95 -0.50 -0.47 -0.28 -0.27 -0.19 -0.16 2.06 2.08 2.18 2.18 2.34 2.38 2.47 2.61
0.2 of the way from Y_2 to Γ: -0.99 -0.90 -0.50 -0.45 -0.28 -0.24 -0.18 -0.15 2.06 2.08 2.16 2.22 2.34 2.38 2.48 2.61
0.4 of the way from Y_2 to Γ: -0.97 -0.84 -0.49 -0.43 -0.29 -0.19 -0.14 -0.11 2.04 2.09 2.15 2.27 2.35 2.38 2.50 2.60
0.6 of the way from Y_2 to Γ: -0.93 -0.79 -0.47 -0.44 -0.30 -0.15 -0.08 -0.06 2.02 2.12 2.17 2.31 2.36 2.37 2.50 2.59
0.8 of the way from Y_2 to Γ: -0.88 -0.76 -0.46 -0.43 -0.31 -0.12 -0.03 -0.02 2.01 2.15 2.21 2.29 2.33 2.40 2.48 2.58
0.2 of the way from Γ to M_2: -0.88 -0.76 -0.46 -0.42 -0.31 -0.12 -0.03 -0.02 2.00 2.15 2.22 2.27 2.35 2.41 2.47 2.58
0.4 of the way from Γ to M_2: -0.94 -0.79 -0.47 -0.44 -0.30 -0.15 -0.07 -0.07 2.01 2.12 2.20 2.25 2.36 2.45 2.49 2.61
0.6 of the way from Γ to M_2: -0.97 -0.83 -0.48 -0.46 -0.29 -0.20 -0.13 -0.12 2.01 2.08 2.18 2.24 2.34 2.51 2.55 2.61
0.8 of the way from Γ to M_2: -1.00 -0.90 -0.50 -0.46 -0.28 -0.24 -0.17 -0.16 2.01 2.06 2.16 2.22 2.36 2.48 2.57 2.64
0.2 of the way from M_2 to D: -1.00 -0.95 -0.51 -0.46 -0.28 -0.26 -0.19 -0.17 2.01 2.05 2.16 2.21 2.40 2.43 2.58 2.65
0.4 of the way from M_2 to D: -1.00 -0.95 -0.51 -0.46 -0.28 -0.26 -0.19 -0.17 2.01 2.05 2.16 2.21 2.40 2.43 2.58 2.65
0.6 of the way from M_2 to D: -1.00 -0.94 -0.51 -0.46 -0.28 -0.26 -0.18 -0.17 2.01 2.05 2.16 2.21 2.40 2.43 2.58 2.65
0.8 of the way from M_2 to D: -1.01 -0.94 -0.50 -0.46 -0.28 -0.26 -0.18 -0.16 2.01 2.05 2.16 2.21 2.41 2.44 2.58 2.65
0.2 of the way from D_2 to A: -1.01 -0.91 -0.49 -0.45 -0.28 -0.24 -0.15 -0.11 2.03 2.06 2.16 2.22 2.42 2.46 2.59 2.64
0.4 of the way from D_2 to A: -0.99 -0.86 -0.47 -0.45 -0.28 -0.20 -0.11 -0.07 2.06 2.06 2.18 2.23 2.43 2.48 2.61 2.62
0.6 of the way from D_2 to A: -0.94 -0.80 -0.45 -0.45 -0.29 -0.16 -0.06 -0.03 2.06 2.08 2.20 2.24 2.43 2.49 2.60 2.64
0.8 of the way from D_2 to A: -0.90 -0.76 -0.45 -0.43 -0.30 -0.12 -0.03 -0.01 2.06 2.09 2.21 2.25 2.42 2.49 2.59 2.66
0.2 of the way from A to Γ: -0.88 -0.74 -0.46 -0.42 -0.31 -0.11 -0.01 0.00 2.05 2.11 2.21 2.25 2.42 2.49 2.54 2.66
0.4 of the way from A to Γ: -0.87 -0.74 -0.46 -0.42 -0.31 -0.11 -0.01 0.00 2.03 2.14 2.20 2.26 2.41 2.46 2.50 2.63
0.6 of the way from A to Γ: -0.86 -0.75 -0.46 -0.42 -0.31 -0.12 -0.01 0.00 2.01 2.17 2.20 2.25 2.40 2.42 2.48 2.60
0.8 of the way from A to Γ: -0.86 -0.75 -0.46 -0.43 -0.31 -0.12 -0.01 0.00 2.01 2.17 2.23 2.25 2.35 2.42 2.47 2.58
0.2 of the way from L_2 to Γ: -0.96 -0.83 -0.49 -0.43 -0.29 -0.20 -0.13 -0.04 2.03 2.12 2.17 2.23 2.45 2.51 2.52 2.64
0.4 of the way from L_2 to Γ: -0.94 -0.81 -0.48 -0.43 -0.30 -0.17 -0.10 -0.03 2.02 2.14 2.19 2.24 2.41 2.46 2.50 2.63
0.6 of the way from L_2 to Γ: -0.90 -0.78 -0.47 -0.43 -0.30 -0.14 -0.05 -0.02 2.01 2.16 2.21 2.25 2.38 2.41 2.48 2.60
0.8 of the way from L_2 to Γ: -0.87 -0.76 -0.46 -0.43 -0.31 -0.12 -0.02 -0.01 2.00 2.17 2.23 2.25 2.34 2.41 2.47 2.58
0.2 of the way from Γ to V_2: -0.87 -0.76 -0.46 -0.43 -0.31 -0.12 -0.02 -0.01 2.00 2.17 2.23 2.28 2.32 2.41 2.47 2.57
0.4 of the way from Γ to V_2: -0.90 -0.78 -0.46 -0.43 -0.30 -0.14 -0.05 -0.02 2.01 2.16 2.22 2.28 2.33 2.38 2.49 2.58
0.6 of the way from Γ to V_2: -0.93 -0.81 -0.47 -0.44 -0.30 -0.17 -0.09 -0.04 2.02 2.15 2.22 2.27 2.33 2.37 2.51 2.59
0.8 of the way from Γ to V_2: -0.94 -0.84 -0.49 -0.44 -0.29 -0.20 -0.13 -0.05 2.03 2.15 2.22 2.25 2.32 2.37 2.52 2.60
The density of states per eV and atom, smeared by 0.1 eV, against the energy in eV from the valence top. An orbital's share counts only what lies in the atoms' spheres. Energies with no states are left out. Columns: total, O p, K d, V d, Ag d, Au d.
-6.2: 0.09 0.04 0.00 0.01 0.00 0.02
-6.0: 0.15 0.07 0.00 0.01 0.00 0.03
-5.8: 0.01 0.00 0.00 0.00 0.00 0.00
-5.6: 0.13 0.07 0.00 0.03 0.00 0.00
-5.4: 1.14 0.64 0.00 0.27 0.00 0.00
-5.2: 0.88 0.49 0.00 0.18 0.00 0.01
-5.0: 0.72 0.35 0.00 0.12 0.01 0.03
-4.8: 1.08 0.52 0.00 0.18 0.02 0.04
-4.6: 1.11 0.55 0.00 0.20 0.03 0.02
-4.4: 0.95 0.48 0.00 0.16 0.04 0.01
-4.2: 1.12 0.57 0.00 0.18 0.06 0.02
-4.0: 1.15 0.60 0.00 0.16 0.06 0.01
-3.8: 1.03 0.55 0.00 0.13 0.05 0.01
-3.6: 0.89 0.48 0.00 0.09 0.04 0.01
-3.4: 0.90 0.50 0.00 0.07 0.04 0.02
-3.2: 0.79 0.46 0.00 0.05 0.03 0.02
-3.0: 0.78 0.46 0.00 0.05 0.03 0.02
-2.8: 0.87 0.52 0.00 0.05 0.04 0.03
-2.6: 0.94 0.55 0.00 0.04 0.04 0.06
-2.4: 0.83 0.48 0.00 0.03 0.06 0.05
-2.2: 0.95 0.54 0.00 0.03 0.09 0.07
-2.0: 0.96 0.50 0.00 0.02 0.09 0.14
-1.8: 0.82 0.43 0.00 0.02 0.07 0.12
-1.6: 0.25 0.13 0.00 0.01 0.04 0.02
-1.4: 0.70 0.10 0.00 0.02 0.46 0.02
-1.2: 1.12 0.21 0.00 0.03 0.66 0.06
-1.0: 0.83 0.24 0.00 0.03 0.27 0.15
-0.8: 0.30 0.09 0.00 0.01 0.07 0.07
-0.6: 0.18 0.03 0.00 0.01 0.10 0.01
-0.4: 0.47 0.08 0.00 0.04 0.29 0.00
-0.2: 0.57 0.11 0.00 0.05 0.34 0.00
0.0: 0.29 0.06 0.00 0.02 0.17 0.00
0.2: 0.01 0.00 0.00 0.00 0.01 0.00
1.8: 0.02 0.00 0.00 0.01 0.00 0.00
2.0: 0.35 0.04 0.00 0.23 0.00 0.00
2.2: 0.63 0.10 0.00 0.41 0.01 0.00
2.4: 0.52 0.08 0.00 0.35 0.01 0.00
2.6: 0.54 0.08 0.00 0.36 0.01 0.00
2.8: 0.61 0.10 0.00 0.41 0.01 0.00
3.0: 0.90 0.16 0.00 0.60 0.01 0.00
3.2: 0.51 0.09 0.00 0.34 0.00 0.00
3.4: 0.32 0.06 0.00 0.21 0.00 0.00
3.6: 0.58 0.10 0.00 0.36 0.00 0.00
3.8: 0.59 0.10 0.00 0.36 0.00 0.00
4.0: 0.43 0.07 0.00 0.25 0.00 0.00
4.2: 0.38 0.06 0.00 0.19 0.00 0.00
4.4: 0.41 0.07 0.00 0.20 0.00 0.00
4.6: 0.58 0.11 0.00 0.29 0.00 0.01
4.8: 0.62 0.14 0.00 0.32 0.00 0.01
5.0: 1.01 0.24 0.00 0.53 0.01 0.01
5.2: 1.01 0.26 0.00 0.50 0.01 0.01
5.4: 0.27 0.07 0.00 0.12 0.00 0.01
5.6: 0.07 0.02 0.00 0.02 0.00 0.00
5.8: 0.07 0.02 0.00 0.01 0.00 0.00
6.0: 0.13 0.03 0.00 0.02 0.00 0.00
6.2: 0.10 0.02 0.00 0.01 0.00 0.00
6.4: 0.11 0.02 0.00 0.01 0.00 0.00
6.6: 0.14 0.03 0.00 0.01 0.00 0.00
6.8: 0.15 0.03 0.00 0.01 0.00 0.00
7.0: 0.23 0.04 0.01 0.01 0.00 0.00
7.2: 0.30 0.05 0.01 0.01 0.00 0.00
7.4: 0.20 0.03 0.01 0.01 0.00 0.00
7.6: 0.14 0.02 0.01 0.01 0.00 0.00
7.8: 0.19 0.02 0.01 0.01 0.00 0.00
8.0: 0.24 0.03 0.02 0.01 0.00 0.00
8.2: 0.30 0.03 0.03 0.01 0.00 0.00
8.4: 0.28 0.03 0.03 0.01 0.00 0.00
8.6: 0.42 0.05 0.07 0.01 0.00 0.00
8.8: 0.40 0.04 0.07 0.01 0.00 0.00
9.0: 0.40 0.04 0.08 0.01 0.00 0.00
9.2: 0.46 0.04 0.10 0.01 0.00 0.00
9.4: 0.40 0.03 0.10 0.01 0.00 0.00
9.6: 0.47 0.03 0.12 0.01 0.00 0.00
9.8: 0.44 0.03 0.11 0.01 0.00 0.00
10.0: 0.40 0.03 0.10 0.01 0.00 0.00
10.2: 0.40 0.03 0.09 0.01 0.00 0.00
10.4: 0.47 0.04 0.12 0.01 0.00 0.00
10.6: 0.46 0.04 0.12 0.01 0.00 0.00
10.8: 0.39 0.04 0.11 0.01 0.00 0.00
11.0: 0.38 0.03 0.13 0.01 0.00 0.00
11.2: 0.48 0.04 0.15 0.01 0.00 0.00
11.4: 0.49 0.05 0.14 0.01 0.00 0.00
11.6: 0.46 0.05 0.13 0.01 0.00 0.00
11.8: 0.41 0.04 0.09 0.01 0.00 0.00
12.0: 0.32 0.03 0.05 0.01 0.00 0.00
12.2: 0.28 0.03 0.04 0.01 0.00 0.00
12.4: 0.35 0.04 0.04 0.01 0.00 0.00
12.6: 0.38 0.04 0.05 0.02 0.00 0.00

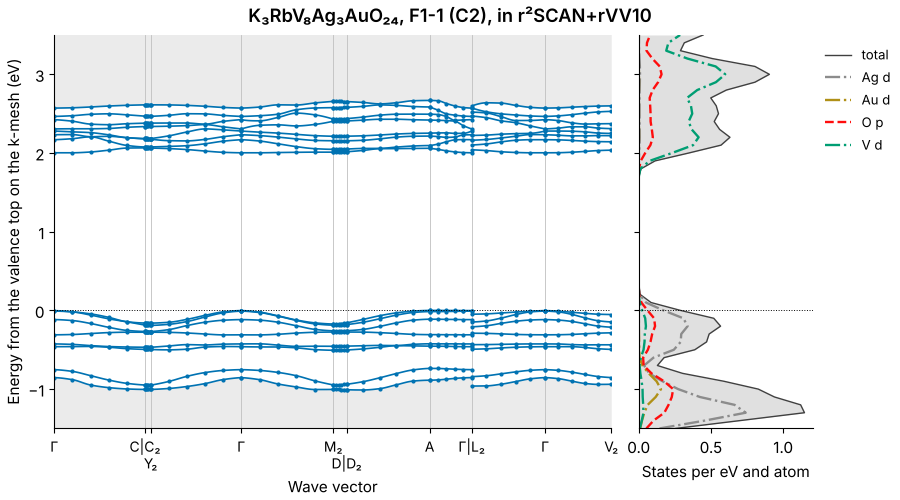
Bands and density of states of F1-1, in its cell of 40 atoms. The gap is 2.00 eV and direct to within 0.005 eV. The valence top lies at k = (0.00, 0.00, 0.50) in the calculated cell's axes with most weight on Ag d, and the conduction bottom at Γ with most on V d. Dots are calculated levels and lines join them in order of energy; only 16 bands round the valence top were kept, and any others lie in the grey areas.

F1-13, an ordering of polymorph F1, has 40 atoms in the cell that was calculated.
Its relaxation, from the learned potential's structure, with the volume in Å³/atom, the pressure in GPa, the largest force in eV/Å and the energy in meV/atom above the last step's:
15.275 -1.17 0.218 +1.95
14.971 -0.58 0.228 +1.49
14.945 -0.03 0.111 +0.39
14.975 +0.30 0.165 +0.52
15.045 -0.13 0.064 +0.10
14.981 +0.14 0.056 +0.06
15.001 -0.02 0.038 0.00
Relaxed:
P1; a 7.332, b 7.342, c 11.343, α 83.8, β 82.8, γ 84.4
K 0.314 0.706 0.108
K 0.665 0.336 0.371
K 0.922 0.047 0.578
Rb 0.708 0.294 0.879
V 0.392 0.218 0.142
V 0.636 0.837 0.361
V 0.174 0.393 0.383
V 0.813 0.650 0.108
V 0.364 0.181 0.633
V 0.625 0.801 0.858
V 0.212 0.365 0.890
V 0.773 0.600 0.616
Ag 0.272 0.687 0.653
Ag 0.937 0.112 0.146
Ag 0.102 0.896 0.872
Au 0.241 0.790 0.388
O 0.354 0.364 0.008
O 0.658 0.668 0.484
O 0.349 0.374 0.258
O 0.650 0.708 0.235
O 0.252 0.053 0.159
O 0.800 0.974 0.345
O 0.025 0.248 0.379
O 0.965 0.806 0.077
O 0.913 0.443 0.140
O 0.061 0.608 0.373
O 0.431 0.969 0.386
O 0.610 0.137 0.130
O 0.288 0.343 0.513
O 0.676 0.649 0.988
O 0.817 0.378 0.629
O 0.102 0.571 0.866
O 0.231 0.009 0.671
O 0.792 0.939 0.822
O 0.360 0.318 0.756
O 0.604 0.661 0.739
O 0.966 0.695 0.620
O 0.066 0.205 0.924
O 0.427 0.918 0.895
O 0.573 0.099 0.592
K has 7 or 8 O at 2.54–3.07 Å; Rb has 8 O at 2.74–3.06 Å; V has 4 O at 1.61–1.82 Å; Ag has 4 or 6 O at 2.32–2.72 Å; Au has 2 O at 2.00 Å.
By those neighbours, the K polyhedra share edges and faces with one another and form isolated groups; no two Rb share an anion; the V polyhedra share corners with one another and form chains; the Ag polyhedra share edges with one another and form isolated groups; no two Au share an anion. All the bonds between cations and anions together form a three-dimensional network.

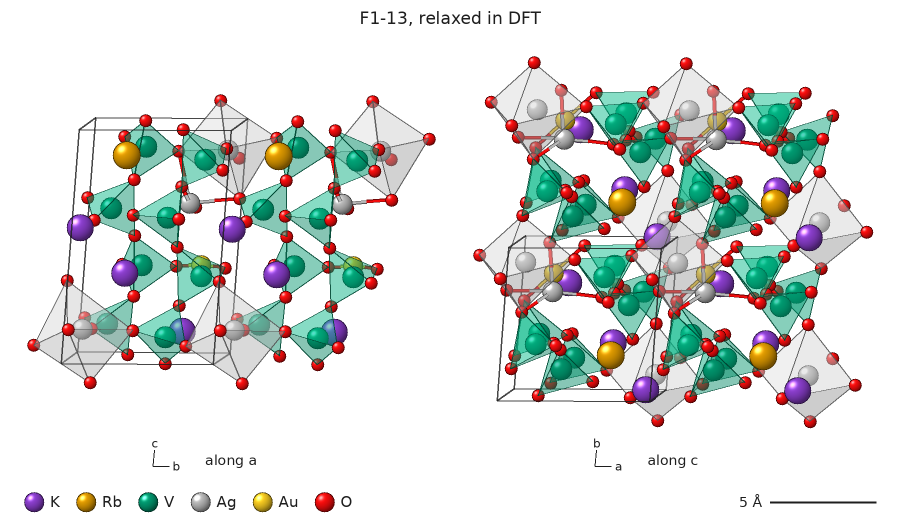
F1-13, relaxed in DFT, seen along a (left) and along c (right), with its conventional cell outlined. Polyhedra are drawn round V and Ag where four to nine neighbours enclose it, and the bonds of K and Rb are left out.

Volume 15.00 Å³/atom. Energy +13.9 meV/atom above DFT's lowest, where the learned potential had +10.0 above its own lowest of these.
On the final k-mesh, 3×3×2, the largest force is 0.042 eV/Å.
The gap is 2.01 eV, and direct to within 0.005 eV.
The valence top lies at k = (0.000, 0.000, 0.500) in the calculated cell's axes, and is 64% Ag d, 25% O p and 8% V d. Its inverse masses along x, y and z are 0.29, 0.44 and 0.01 per electron mass.
The conduction bottom lies at k = (0.000, 0.000, 0.000) in the calculated cell's axes, and is 81% V d and 12% O p. Its inverse masses along x, y and z are 0.17, 0.19 and 0.32 per electron mass.
The relaxation and the bands in r²SCAN+rVV10 took 3918 s on 60 CPU cores (Intel(R) Xeon(R) Processor).
In our DFT code, on that code's own k-mesh, r²SCAN without rVV10 gives a gap of 2.02 eV and the hybrid with 23.8% exact exchange 4.04 eV. That share is 1/ε∞, with ε∞ = 4.21 from r²SCAN's linear response for F1-1, since this one's own ε∞ wasn't calculated. Adding the shift gives 4.04 eV.
The density of states per eV and atom, smeared by 0.1 eV, against the energy in eV from the valence top. An orbital's share counts only what lies in the atoms' spheres. Energies with no states are left out. Columns: total, O p, V d, Ag d, Au d.
-6.4: 0.04 0.02 0.00 0.00 0.01
-6.2: 0.19 0.09 0.02 0.00 0.05
-6.0: 0.02 0.01 0.00 0.00 0.01
-5.6: 0.09 0.05 0.02 0.00 0.00
-5.4: 0.68 0.38 0.17 0.00 0.00
-5.2: 1.04 0.57 0.22 0.00 0.02
-5.0: 0.87 0.44 0.15 0.00 0.05
-4.8: 0.87 0.42 0.15 0.01 0.04
-4.6: 1.01 0.50 0.18 0.03 0.01
-4.4: 0.96 0.48 0.17 0.04 0.01
-4.2: 0.96 0.49 0.16 0.04 0.01
-4.0: 1.04 0.54 0.16 0.05 0.01
-3.8: 1.02 0.53 0.14 0.05 0.01
-3.6: 0.94 0.50 0.12 0.05 0.01
-3.4: 0.90 0.48 0.10 0.04 0.02
-3.2: 0.92 0.50 0.08 0.05 0.02
-3.0: 0.88 0.48 0.06 0.06 0.04
-2.8: 0.96 0.51 0.06 0.07 0.06
-2.6: 0.95 0.54 0.05 0.06 0.06
-2.4: 0.90 0.50 0.04 0.06 0.08
-2.2: 0.98 0.48 0.03 0.10 0.14
-2.0: 1.10 0.58 0.03 0.17 0.08
-1.8: 0.91 0.46 0.02 0.21 0.03
-1.6: 0.71 0.35 0.02 0.17 0.02
-1.4: 0.59 0.19 0.02 0.24 0.03
-1.2: 0.99 0.22 0.03 0.52 0.08
-1.0: 0.72 0.19 0.02 0.34 0.08
-0.8: 0.43 0.12 0.01 0.16 0.06
-0.6: 0.47 0.11 0.02 0.24 0.03
-0.4: 0.26 0.05 0.02 0.16 0.00
-0.2: 0.43 0.09 0.03 0.25 0.00
0.0: 0.15 0.03 0.01 0.09 0.00
0.2: 0.01 0.00 0.00 0.00 0.00
1.8: 0.01 0.00 0.00 0.00 0.00
2.0: 0.21 0.03 0.14 0.00 0.00
2.2: 0.57 0.08 0.38 0.00 0.00
2.4: 0.44 0.07 0.29 0.00 0.00
2.6: 0.52 0.08 0.34 0.00 0.00
2.8: 0.64 0.10 0.41 0.00 0.00
3.0: 0.81 0.13 0.52 0.01 0.00
3.2: 0.80 0.14 0.51 0.01 0.00
3.4: 0.41 0.07 0.25 0.00 0.00
3.6: 0.44 0.08 0.28 0.00 0.00
3.8: 0.59 0.11 0.36 0.00 0.00
4.0: 0.46 0.08 0.27 0.00 0.00
4.2: 0.47 0.08 0.25 0.00 0.00
4.4: 0.31 0.06 0.15 0.00 0.00
4.6: 0.51 0.10 0.25 0.00 0.01
4.8: 0.51 0.11 0.26 0.00 0.01
5.0: 0.78 0.19 0.40 0.00 0.01
5.2: 1.01 0.25 0.52 0.00 0.01
5.4: 0.74 0.19 0.36 0.00 0.01
5.6: 0.27 0.07 0.09 0.00 0.01
5.8: 0.07 0.02 0.01 0.00 0.00
6.0: 0.10 0.02 0.01 0.00 0.00
6.2: 0.17 0.03 0.01 0.00 0.00

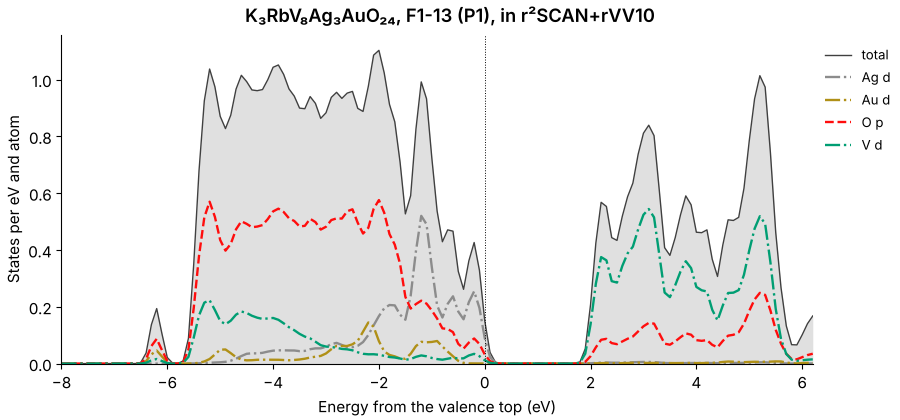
Density of states of F1-13, smeared by 0.1 eV. The gap on the k-mesh is 2.01 eV. The valence top has most weight on Ag d, and the conduction bottom on V d. No bands along a path were calculated for this cell of 40 atoms.

F1-2, an ordering of polymorph F1, has 40 atoms in the cell that was calculated.
Its relaxation, from the learned potential's structure, with the volume in Å³/atom, the pressure in GPa, the largest force in eV/Å and the energy in meV/atom above the last step's:
15.188 -1.22 0.150 +2.22
14.886 -0.59 0.163 +1.19
14.729 +0.28 0.191 +1.20
14.791 +0.33 0.136 +0.47
14.840 -0.06 0.152 +0.28
14.828 +0.03 0.061 +0.03
14.837 -0.01 0.045 +0.01
14.838 -0.07 0.021 0.00
Relaxed:
C2; a 10.699, b 9.846, c 11.499, α 90.0, β 101.5, γ 90.0
K 4c 0.506 0.808 0.767
K 2b 0.500 0.184 0.500
Rb 2a 0.500 0.209 0.000
V 4c 0.296 0.087 0.732
V 4c 0.723 0.902 0.516
V 4c 0.721 0.087 0.763
V 4c 0.713 0.921 0.018
Ag 4c 0.512 0.413 0.735
Ag 2a 0.500 0.604 0.000
Au 2b 0.500 0.720 0.500
O 4c 0.356 0.992 0.866
O 4c 0.650 0.994 0.385
O 4c 0.665 0.980 0.636
O 4c 0.141 0.097 0.716
O 4c 0.876 0.916 0.538
O 4c 0.878 0.085 0.797
O 4c 0.666 0.241 0.730
O 4c 0.313 0.733 0.504
O 4c 0.363 0.239 0.751
O 4c 0.657 0.017 0.884
O 4c 0.335 0.764 0.010
O 4c 0.870 0.930 0.054
K has 7 or 8 O at 2.64–3.01 Å; Rb has 8 O at 2.73–3.02 Å; V has 4 O at 1.62–1.82 Å; Ag has 6 O at 2.31–2.51 Å; Au has 2 O at 2.02 Å.
By those neighbours, the K polyhedra share edges with one another and form isolated groups; no two Rb share an anion; the V polyhedra share corners with one another and form chains; the Ag polyhedra share edges with one another and form isolated groups; no two Au share an anion. All the bonds between cations and anions together form a three-dimensional network.

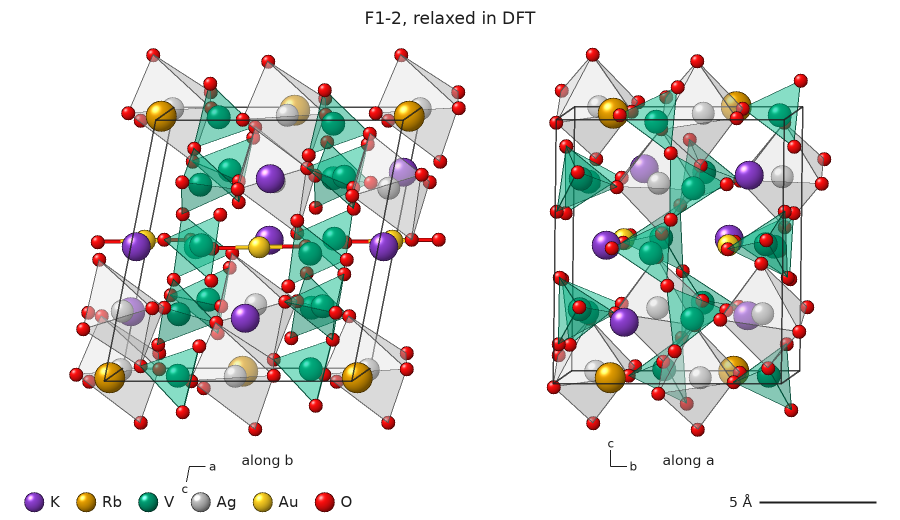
F1-2, relaxed in DFT, seen along b (left) and along a (right), with its conventional cell outlined. Polyhedra are drawn round V and Ag, and the bonds of K and Rb are left out.

Volume 14.84 Å³/atom. Energy +1.6 meV/atom above DFT's lowest, where the learned potential had +1.6 above its own lowest of these.
On the final k-mesh, 3×3×2, the largest force is 0.025 eV/Å.
The gap is 2.00 eV, and direct to within 0.005 eV.
The valence top lies at k = (0.000, 0.000, 0.500) in the calculated cell's axes, and is 63% Ag d, 25% O p and 8% V d. Its inverse masses along x, y and z are 0.26, 0.26 and 0.02 per electron mass.
The conduction bottom lies at k = (0.000, 0.000, 0.000) in the calculated cell's axes, and is 81% V d and 12% O p. Its inverse masses along x, y and z are 0.05, 0.04 and 0.26 per electron mass.
The relaxation and the bands in r²SCAN+rVV10 took 41.55 CPU core-hours.
In our DFT code, on that code's own k-mesh, r²SCAN without rVV10 gives a gap of 2.01 eV and the hybrid with 23.8% exact exchange 3.99 eV. That share is 1/ε∞, with ε∞ = 4.21 from r²SCAN's linear response for F1-1. Adding the shift gives 3.98 eV.
The density of states per eV and atom, smeared by 0.1 eV, against the energy in eV from the valence top. An orbital's share counts only what lies in the atoms' spheres. Energies with no states are left out. Columns: total, O p, V d, Ag d, Au d.
-6.4: 0.01 0.00 0.00 0.00 0.00
-6.2: 0.15 0.07 0.01 0.00 0.03
-6.0: 0.09 0.04 0.01 0.00 0.02
-5.6: 0.15 0.08 0.04 0.00 0.00
-5.4: 1.13 0.63 0.27 0.00 0.00
-5.2: 0.90 0.49 0.19 0.00 0.01
-5.0: 0.76 0.37 0.13 0.01 0.04
-4.8: 1.08 0.53 0.19 0.02 0.03
-4.6: 1.07 0.53 0.19 0.03 0.02
-4.4: 0.94 0.47 0.16 0.04 0.01
-4.2: 1.14 0.58 0.18 0.06 0.02
-4.0: 1.16 0.60 0.16 0.06 0.01
-3.8: 1.01 0.54 0.13 0.05 0.01
-3.6: 0.88 0.48 0.09 0.04 0.01
-3.4: 0.89 0.50 0.07 0.04 0.02
-3.2: 0.78 0.45 0.05 0.03 0.02
-3.0: 0.77 0.46 0.05 0.03 0.02
-2.8: 0.91 0.54 0.05 0.04 0.03
-2.6: 0.95 0.56 0.04 0.04 0.06
-2.4: 0.80 0.46 0.03 0.06 0.05
-2.2: 0.94 0.53 0.02 0.09 0.07
-2.0: 0.96 0.50 0.02 0.09 0.14
-1.8: 0.80 0.42 0.02 0.07 0.11
-1.6: 0.26 0.13 0.01 0.04 0.03
-1.4: 0.77 0.11 0.02 0.50 0.02
-1.2: 1.06 0.20 0.03 0.62 0.06
-1.0: 0.81 0.24 0.03 0.26 0.15
-0.8: 0.31 0.09 0.01 0.07 0.08
-0.6: 0.23 0.04 0.02 0.14 0.01
-0.4: 0.49 0.09 0.04 0.30 0.00
-0.2: 0.53 0.11 0.05 0.31 0.00
0.0: 0.26 0.06 0.02 0.15 0.00
0.2: 0.01 0.00 0.00 0.01 0.00
1.8: 0.02 0.00 0.01 0.00 0.00
2.0: 0.36 0.05 0.24 0.00 0.00
2.2: 0.64 0.10 0.42 0.01 0.00
2.4: 0.54 0.08 0.36 0.01 0.00
2.6: 0.53 0.08 0.36 0.01 0.00
2.8: 0.62 0.10 0.41 0.01 0.00
3.0: 0.90 0.16 0.60 0.01 0.00
3.2: 0.48 0.09 0.32 0.00 0.00
3.4: 0.32 0.06 0.21 0.00 0.00
3.6: 0.60 0.11 0.38 0.00 0.00
3.8: 0.59 0.10 0.36 0.00 0.00
4.0: 0.42 0.07 0.24 0.00 0.00
4.2: 0.37 0.06 0.19 0.00 0.00
4.4: 0.41 0.07 0.20 0.00 0.00
4.6: 0.56 0.11 0.27 0.00 0.01
4.8: 0.62 0.14 0.32 0.00 0.01
5.0: 1.03 0.25 0.54 0.01 0.01
5.2: 1.00 0.25 0.50 0.01 0.01
5.4: 0.26 0.07 0.11 0.00 0.01
5.6: 0.08 0.02 0.02 0.00 0.00
5.8: 0.07 0.02 0.01 0.00 0.00
6.0: 0.11 0.03 0.01 0.00 0.00

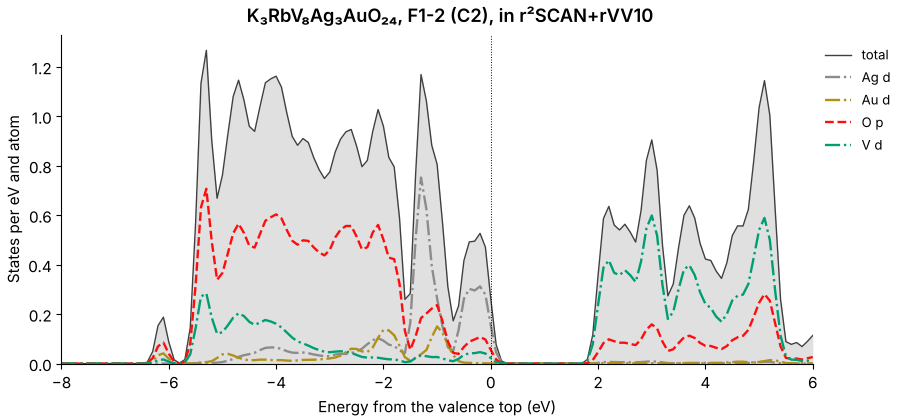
Density of states of F1-2, smeared by 0.1 eV. The gap on the k-mesh is 2.00 eV. The valence top has most weight on Ag d, and the conduction bottom on V d. No bands along a path were calculated for this cell of 40 atoms.

F1-SQS, a special quasirandom structure of polymorph F1, has 40 atoms in the cell that was calculated.
Relaxed:
P1; a 7.432, b 7.585, c 11.333, α 79.8, β 78.6, γ 89.3
K 0.325 0.755 0.920
K 0.751 0.346 0.166
K 0.884 0.112 0.869
Rb 0.148 0.822 0.622
V 0.810 0.624 0.894
V 0.206 0.344 0.593
V 0.638 0.799 0.640
V 0.365 0.276 0.846
V 0.720 0.610 0.402
V 0.238 0.372 0.131
V 0.606 0.807 0.138
V 0.402 0.141 0.363
Ag 0.228 0.689 0.325
Ag 0.920 0.078 0.379
Ag 0.074 0.917 0.148
Au 0.693 0.303 0.604
O 0.641 0.670 0.023
O 0.380 0.245 0.493
O 0.701 0.645 0.765
O 0.270 0.407 0.728
O 0.981 0.770 0.869
O 0.040 0.195 0.640
O 0.809 0.940 0.574
O 0.240 0.094 0.902
O 0.583 0.225 0.787
O 0.459 0.908 0.695
O 0.134 0.524 0.513
O 0.886 0.423 0.931
O 0.575 0.685 0.527
O 0.356 0.389 0.975
O 0.606 0.054 0.339
O 0.407 0.905 0.132
O 0.901 0.743 0.354
O 0.071 0.216 0.172
O 0.598 0.647 0.278
O 0.391 0.314 0.233
O 0.236 0.988 0.379
O 0.780 0.952 0.107
O 0.150 0.570 0.147
O 0.786 0.391 0.420
K has 6 or 7 O at 2.57–3.02 Å; Rb has 6 O at 2.73–2.96 Å; V has 4 O at 1.63–1.83 Å; Ag has 5 or 6 O at 2.26–2.69 Å (uncounted ones from 2.72); Au has 2 O at 2.05 Å.
By those neighbours, the K polyhedra share corners and edges with one another and form chains; no two Rb share an anion; the V polyhedra share corners with one another and form chains; the Ag polyhedra share edges and faces with one another and form isolated groups; no two Au share an anion. All the bonds between cations and anions together form a three-dimensional network.
Volume 15.40 Å³/atom. Energy +40.6 meV/atom above DFT's lowest, where the learned potential had +37.1 above its own lowest of these.
On the final k-mesh, 3×3×2, the largest force is 0.035 eV/Å.
The gap is 2.04 eV, and the smallest direct one 2.05 eV.
The valence top lies at k = (0.333, 0.333, 0.500) in the calculated cell's axes, and is 48% Au d, 29% O p, 9% Au s, 6% Ag d and 6% V d. Its inverse masses along x, y and z are 0.19, 0.05 and 0.03 per electron mass.
The conduction bottom lies at k = (-0.333, 0.333, 0.500) in the calculated cell's axes, and is 79% V d and 16% O p. Its inverse masses along x, y and z are 0.09, 0.06 and 0.16 per electron mass.
The relaxation and the bands in r²SCAN+rVV10 took 35.9 CPU core-hours.
In our DFT code, on that code's own k-mesh, r²SCAN without rVV10 gives a gap of 2.03 eV and the hybrid with 23.8% exact exchange 3.81 eV. That share is 1/ε∞, with ε∞ = 4.21 from r²SCAN's linear response for F1-1. Adding the shift gives 3.82 eV.

F2-1, one ordering of polymorph F2, has 40 atoms in the cell that was calculated.
Its relaxation, from the learned potential's structure, with the volume in Å³/atom, the pressure in GPa, the largest force in eV/Å and the energy in meV/atom above the last step's:
15.655 -0.96 0.379 +1.92
15.343 -0.18 0.414 +1.30
15.282 +0.33 0.232 +0.45
15.374 -0.06 0.137 +0.36
15.357 -0.04 0.067 +0.07
15.313 +0.10 0.097 +0.13
15.327 +0.11 0.020 0.00
Relaxed:
P1; a 6.921, b 6.930, c 14.475, α 91.6, β 96.1, γ 116.9
K 0.404 0.373 0.675
K 0.954 0.451 0.872
K 0.705 0.323 0.176
Rb 0.446 0.670 0.292
V 0.195 0.310 0.075
V 0.960 0.961 0.910
V 0.493 0.170 0.426
V 0.373 0.867 0.587
V 0.708 0.796 0.076
V 0.462 0.460 0.909
V 0.005 0.650 0.425
V 0.864 0.379 0.589
Ag 0.067 0.041 0.273
Ag 0.904 0.866 0.691
Ag 0.445 0.937 0.830
Au 0.933 0.016 0.504
O 0.582 0.115 0.334
O 0.543 0.777 0.630
O 0.571 0.155 0.562
O 0.301 0.876 0.451
O 0.069 0.457 0.086
O 0.742 0.699 0.948
O 0.268 0.938 0.671
O 0.805 0.764 0.182
O 0.320 0.266 0.395
O 0.100 0.860 0.858
O 0.366 0.578 0.832
O 0.481 0.502 0.046
O 0.011 0.521 0.332
O 0.974 0.207 0.619
O 0.117 0.592 0.545
O 0.754 0.441 0.471
O 0.564 0.923 0.087
O 0.189 0.248 0.939
O 0.848 0.505 0.682
O 0.284 0.267 0.180
O 0.894 0.823 0.392
O 0.533 0.298 0.851
O 0.803 0.015 0.830
O 0.970 0.022 0.043
K has 7 O at 2.57–2.97 Å; Rb has 7 O at 2.81–3.16 Å; V has 5 O at 1.60–2.02 Å, not counting any longer bonds; Ag has 4 to 6 O at 2.22–2.65 Å; Au has 2 O at 2.00–2.01 Å.
By those neighbours, the K polyhedra share corners and edges with one another and form isolated groups and chains; no two Rb share an anion; the V polyhedra share corners and edges with one another and form chains; the Ag polyhedra share corners and edges with one another and form isolated groups and chains; no two Au share an anion. All the bonds between cations and anions together form a three-dimensional network.

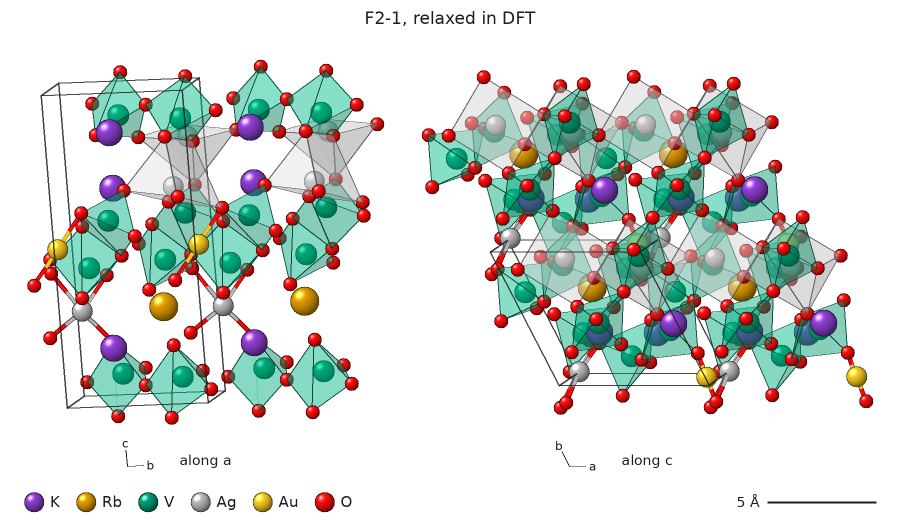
F2-1, relaxed in DFT, seen along a (left) and along c (right), with its conventional cell outlined. Polyhedra are drawn round V and Ag where four to nine neighbours enclose it, and the bonds of K and Rb are left out.

Volume 15.33 Å³/atom. Energy +13.2 meV/atom above DFT's lowest, where the learned potential had +2.9 above its own lowest of these.
On the final k-mesh, 4×4×2, the largest force is 0.023 eV/Å.
The gap is 1.35 eV, and the smallest direct one 1.37 eV.
The valence top lies at k = (0.000, 0.000, 0.500) in the calculated cell's axes, and is 60% Ag d, 24% O p and 12% V d. Its inverse masses along x, y and z are 0.41, 0.20 and 0.02 per electron mass.
The conduction bottom lies at k = (0.500, 0.000, 0.500) in the calculated cell's axes, and is 86% V d and 10% O p. Its inverse masses along x, y and z are 0.16, 0.02 and 0.01 per electron mass.
The relaxation and the bands in r²SCAN+rVV10 took 2526 s on 60 CPU cores (Intel(R) Xeon(R) Processor).
In our DFT code, on that code's own k-mesh, r²SCAN without rVV10 gives a gap of 1.36 eV and the hybrid with 23.8% exact exchange 3.28 eV. That share is 1/ε∞, with ε∞ = 4.21 from r²SCAN's linear response for F1-1, since this one's own ε∞ wasn't calculated. Adding the shift gives 3.27 eV.
The density of states per eV and atom, smeared by 0.1 eV, against the energy in eV from the valence top. An orbital's share counts only what lies in the atoms' spheres. Energies with no states are left out. Columns: total, O p, V d, Ag d, Au d.
-7.0: 0.08 0.04 0.01 0.00 0.02
-6.8: 0.22 0.11 0.02 0.00 0.03
-6.6: 0.19 0.10 0.03 0.00 0.00
-6.4: 0.22 0.12 0.03 0.00 0.00
-6.2: 0.30 0.17 0.05 0.00 0.00
-6.0: 0.33 0.17 0.05 0.00 0.02
-5.8: 0.59 0.29 0.09 0.01 0.04
-5.6: 0.56 0.28 0.09 0.01 0.02
-5.4: 0.55 0.27 0.09 0.01 0.01
-5.2: 0.62 0.31 0.10 0.02 0.01
-5.0: 0.81 0.41 0.15 0.03 0.01
-4.8: 0.86 0.42 0.15 0.05 0.01
-4.6: 0.75 0.37 0.12 0.04 0.01
-4.4: 0.89 0.45 0.14 0.05 0.01
-4.2: 1.04 0.54 0.17 0.05 0.02
-4.0: 1.00 0.53 0.15 0.04 0.02
-3.8: 0.92 0.50 0.12 0.04 0.02
-3.6: 0.74 0.41 0.08 0.04 0.02
-3.4: 0.87 0.48 0.08 0.06 0.02
-3.2: 1.05 0.58 0.10 0.07 0.04
-3.0: 1.03 0.54 0.08 0.07 0.08
-2.8: 0.89 0.44 0.05 0.07 0.12
-2.6: 0.88 0.44 0.04 0.10 0.10
-2.4: 1.00 0.53 0.04 0.14 0.07
-2.2: 0.91 0.47 0.03 0.15 0.06
-2.0: 0.98 0.45 0.03 0.23 0.07
-1.8: 1.07 0.43 0.03 0.35 0.07
-1.6: 0.88 0.28 0.02 0.36 0.06
-1.4: 0.67 0.23 0.02 0.25 0.05
-1.2: 0.62 0.21 0.02 0.27 0.01
-1.0: 0.51 0.13 0.02 0.24 0.03
-0.8: 0.33 0.08 0.01 0.17 0.01
-0.6: 0.14 0.04 0.00 0.07 0.00
-0.4: 0.03 0.01 0.00 0.01 0.00
-0.2: 0.28 0.06 0.04 0.15 0.00
0.0: 0.19 0.05 0.02 0.10 0.00
0.2: 0.01 0.00 0.00 0.00 0.00
1.2: 0.04 0.00 0.03 0.00 0.00
1.4: 0.26 0.03 0.19 0.00 0.00
1.6: 0.22 0.03 0.15 0.00 0.00
1.8: 0.21 0.03 0.15 0.00 0.00
2.0: 0.53 0.07 0.37 0.00 0.00
2.2: 0.53 0.08 0.36 0.00 0.00
2.4: 0.55 0.09 0.37 0.01 0.00
2.6: 0.62 0.11 0.41 0.01 0.00
2.8: 0.70 0.12 0.46 0.01 0.00
3.0: 0.70 0.12 0.46 0.00 0.00
3.2: 0.46 0.08 0.29 0.00 0.00
3.4: 0.44 0.08 0.25 0.00 0.00
3.6: 0.60 0.11 0.35 0.00 0.01
3.8: 0.62 0.12 0.36 0.00 0.01
4.0: 0.34 0.06 0.18 0.00 0.00
4.2: 0.43 0.08 0.21 0.00 0.00
4.4: 0.56 0.12 0.28 0.00 0.01
4.6: 0.64 0.14 0.32 0.00 0.01
4.8: 0.54 0.12 0.27 0.00 0.00
5.0: 0.53 0.12 0.26 0.00 0.00
5.2: 0.47 0.12 0.21 0.00 0.00
5.4: 0.38 0.09 0.14 0.00 0.00
5.6: 0.24 0.05 0.07 0.00 0.00

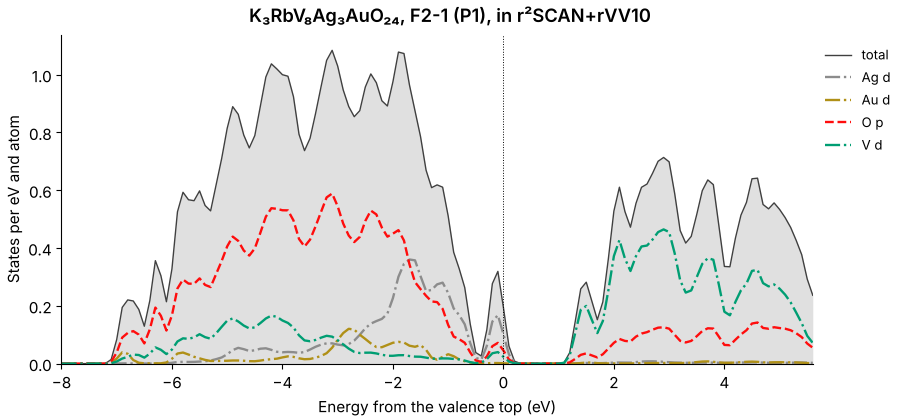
Density of states of F2-1, smeared by 0.1 eV. The gap on the k-mesh is 1.35 eV. The valence top has most weight on Ag d, and the conduction bottom on V d. No bands along a path were calculated for this cell of 40 atoms.

F2-112, an ordering of polymorph F2, has 40 atoms in the cell that was calculated.
The relaxation didn't finish. Its last structure:
P1; a 6.927, b 7.094, c 14.476, α 91.4, β 99.4, γ 117.6
K 0.425 0.365 0.678
K 0.977 0.487 0.881
Rb 0.709 0.294 0.169
K 0.422 0.645 0.296
V 0.220 0.342 0.076
V 0.964 0.988 0.909
V 0.474 0.132 0.429
V 0.379 0.845 0.592
V 0.699 0.842 0.063
V 0.477 0.479 0.911
V 0.986 0.609 0.426
V 0.875 0.352 0.593
Ag 0.925 0.849 0.683
Ag 0.438 0.950 0.845
Ag 0.916 0.990 0.491
Au 0.032 0.066 0.287
O 0.547 0.056 0.340
O 0.563 0.766 0.631
O 0.573 0.126 0.564
O 0.273 0.855 0.458
O 0.104 0.493 0.088
O 0.760 0.729 0.950
O 0.291 0.922 0.678
O 0.767 0.905 0.183
O 0.294 0.229 0.394
O 0.080 0.882 0.846
O 0.366 0.579 0.830
O 0.512 0.546 0.050
O 0.008 0.486 0.336
O 0.991 0.190 0.618
O 0.119 0.572 0.551
O 0.744 0.391 0.472
O 0.533 0.938 0.022
O 0.214 0.265 0.944
O 0.867 0.479 0.687
O 0.327 0.311 0.182
O 0.837 0.736 0.389
O 0.550 0.321 0.857
O 0.797 0.047 0.837
O 0.978 0.059 0.044
K has 6 to 8 O at 2.58–3.12 Å; Rb has 7 O at 2.74–3.11 Å; V has 5 O at 1.61–2.01 Å, not counting any longer bonds; Ag has 2 to 6 O at 2.10–2.55 Å; Au has 2 O at 2.00–2.02 Å.
By those neighbours, the K polyhedra share corners and edges with one another and form isolated groups and chains; no two Rb share an anion; the V polyhedra share corners and edges with one another and form chains; the Ag polyhedra share corners and edges with one another and form isolated groups; no two Au share an anion. All the bonds between cations and anions together form a three-dimensional network.
Volume 15.44 Å³/atom. Energy +27.8 meV/atom above DFT's lowest, where the learned potential had +18.6 above its own lowest of these.
On the final k-mesh, 4×4×2, the largest force is 0.076 eV/Å.
The gap is 1.51 eV, and the smallest direct one 1.60 eV.
The valence top lies at k = (0.500, 0.000, 0.500) in the calculated cell's axes, and is 60% Ag d, 26% O p and 10% V d. Its inverse masses along x, y and z are 0.08, 0.30 and 0.07 per electron mass.
The conduction bottom lies at k = (0.500, 0.500, 0.500) in the calculated cell's axes, and is 83% V d and 12% O p. Its inverse masses along x, y and z are 0.12, 0.16 and 0.05 per electron mass.
The relaxation and the bands in r²SCAN+rVV10 took 14136 s on 60 CPU cores (AMD EPYC).
In our DFT code, on that code's own k-mesh, r²SCAN without rVV10 gives a gap of 1.52 eV and the hybrid with 23.8% exact exchange 3.47 eV. That share is 1/ε∞, with ε∞ = 4.21 from r²SCAN's linear response for F1-1, since this one's own ε∞ wasn't calculated. Adding the shift gives 3.46 eV.

F2-36, an ordering of polymorph F2, has 40 atoms in the cell that was calculated.
Relaxed:
P1; a 6.779, b 6.826, c 14.757, α 91.3, β 96.4, γ 115.6
K 0.421 0.369 0.682
K 0.682 0.344 0.165
Rb 0.461 0.663 0.302
K 0.983 0.115 0.285
V 0.173 0.314 0.065
V 0.961 0.952 0.910
V 0.507 0.164 0.430
V 0.391 0.862 0.590
V 0.683 0.810 0.068
V 0.459 0.454 0.908
V 0.023 0.646 0.430
V 0.880 0.374 0.591
Ag 0.947 0.435 0.848
Ag 0.925 0.866 0.701
Ag 0.446 0.935 0.838
Au 0.948 0.006 0.515
O 0.593 0.115 0.336
O 0.566 0.769 0.632
O 0.584 0.150 0.564
O 0.320 0.868 0.455
O 0.017 0.440 0.058
O 0.717 0.712 0.943
O 0.289 0.931 0.676
O 0.762 0.767 0.173
O 0.337 0.271 0.406
O 0.077 0.814 0.858
O 0.326 0.544 0.830
O 0.455 0.521 0.037
O 0.023 0.522 0.335
O 0.993 0.201 0.627
O 0.135 0.588 0.549
O 0.774 0.428 0.473
O 0.552 0.958 0.073
O 0.218 0.212 0.943
O 0.859 0.501 0.681
O 0.261 0.303 0.173
O 0.902 0.817 0.403
O 0.571 0.316 0.854
O 0.827 0.046 0.833
O 0.962 0.017 0.039
K has 6 or 7 O at 2.57–3.05 Å; Rb has 7 O at 2.80–3.07 Å; V has 5 O at 1.61–2.02 Å, not counting any longer bonds; Ag has 5 or 6 O at 2.33–2.57 Å; Au has 2 O at 1.99–2.01 Å.
By those neighbours, the K polyhedra share corners and edges with one another and form isolated groups and sheets; no two Rb share an anion; the V polyhedra share corners and edges with one another and form chains; the Ag polyhedra share corners and edges with one another and form sheets; no two Au share an anion. All the bonds between cations and anions together form a three-dimensional network.
Volume 15.26 Å³/atom. Energy +22.0 meV/atom above DFT's lowest, where the learned potential had +11.7 above its own lowest of these.
On the final k-mesh, 4×4×2, the largest force is 0.025 eV/Å.
The gap is 1.38 eV, and the smallest direct one 1.42 eV.
The valence top lies at k = (0.500, 0.500, 0.000) in the calculated cell's axes, and is 62% Ag d, 24% O p and 11% V d. Its inverse masses along x, y and z are 0.83, 0.78 and 0.00 per electron mass.
The conduction bottom lies at k = (0.000, 0.500, 0.000) in the calculated cell's axes, and is 86% V d and 11% O p. Its inverse masses along x, y and z are 0.10, 0.10 and 0.00 per electron mass.
The relaxation and the bands in r²SCAN+rVV10 took 7083 s on 60 CPU cores (AMD EPYC).
In our DFT code, on that code's own k-mesh, r²SCAN without rVV10 gives a gap of 1.42 eV and the hybrid with 23.8% exact exchange 3.43 eV. That share is 1/ε∞, with ε∞ = 4.21 from r²SCAN's linear response for F1-1, since this one's own ε∞ wasn't calculated. Adding the shift gives 3.39 eV.
